# The statistical mechanics of YbUCr2Se6

The nominal charges in YbUCr2Se6 are Yb +3, U +3, Cr +3 and Se -2. This works out the orderings within each of its polymorphs, which polymorph is lowest at each temperature, and whether it would split into other compounds. These energies come from the open learned potential PET-OMat (pet-omat-s v1.0.0), an open potential that learned PBE, not from DFT, and are for static structures at zero pressure. Heights are in meV per atom above the lowest state that the search found. A structure is given by its space group, its conventional cell in Å and degrees, and one atom of each site, with its Wyckoff position and fractional coordinates. Wave vectors and meshes refer to the primitive cell that was calculated, which isn't always the one printed. An atom's neighbours are those within 1.2 times the distance of its nearest, with each distance scaled by the two atoms' covalent radii, and any within the sum of those radii.

## Exchanges

The energy in eV to exchange two atoms and relax, from the cheapest to the dearest exchange tried:
In S1, in a cell of 60 atoms: Cr with Yb, 0.90 to 1.61; Cr with U, 1.33 to 1.59; Yb with U, 0.04 to 0.16.
In S88, in a cell of 40 atoms: Cr with Yb, 0.78 to 1.07; Cr with U, 1.19 to 1.51; Yb with U, 0.14.
In S89, in a cell of 40 atoms: Cr with Yb, 0.62 to 1.00; Cr with U, 1.11 to 1.56; Yb with U, 0.18 to 0.23.
In S634, in a cell of 60 atoms: Cr with Yb, 0.40 to 1.21; Cr with U, 0.23 to 1.59; Yb with U, -0.15 to 0.31.

## Framework F1

Framework F1 was taken from state S1. In its cell of 60 atoms, Yb and U share sites, which gives 924 arrangements. With the shared sites taken as alike it has space group Pnma, and 24 symmetry operations map the cell on itself. Symmetry leaves 90 distinct ones, and all were relaxed.

At 300 K, kT = 0.02585 eV. For F1, the 10 largest terms g exp(−ΔE/kT), with ΔE in eV for the cell of 60 atoms above its lowest ordering, and g the number of arrangements that an ordering stands for:
6 × exp(−0.0000/0.02585) = 6
6 × exp(−0.0435/0.02585) = 1.115
12 × exp(−0.0651/0.02585) = 0.9673
12 × exp(−0.0824/0.02585) = 0.4957
12 × exp(−0.0859/0.02585) = 0.4323
12 × exp(−0.0863/0.02585) = 0.4253
12 × exp(−0.1034/0.02585) = 0.22
6 × exp(−0.0941/0.02585) = 0.1576
12 × exp(−0.1139/0.02585) = 0.1462
12 × exp(−0.1168/0.02585) = 0.1311
The other 80 orderings add 0.6909.
Z = 10.78, so F = −kT ln Z = -0.0615 eV for the cell, or -1.02 meV/atom. The mean ΔE is 0.0376 eV, so S = ln Z + ⟨ΔE⟩/kT = 2.378 + 1.456 = 3.834 k for the cell, against ln 924 = 6.829 k for a random arrangement.

At 900 K, kT = 0.07756 eV. For F1, the 10 largest terms g exp(−ΔE/kT), with ΔE in eV for the cell of 60 atoms above its lowest ordering, and g the number of arrangements that an ordering stands for:
6 × exp(−0.0000/0.07756) = 6
12 × exp(−0.0651/0.07756) = 5.184
12 × exp(−0.0824/0.07756) = 4.148
12 × exp(−0.0859/0.07756) = 3.963
12 × exp(−0.0863/0.07756) = 3.942
6 × exp(−0.0435/0.07756) = 3.424
12 × exp(−0.1034/0.07756) = 3.164
12 × exp(−0.1139/0.07756) = 2.762
12 × exp(−0.1168/0.07756) = 2.663
12 × exp(−0.1321/0.07756) = 2.184
The other 80 orderings add 60.5.
Z = 97.93, so F = −kT ln Z = -0.3555 eV for the cell, or -5.93 meV/atom. The mean ΔE is 0.1459 eV, so S = ln Z + ⟨ΔE⟩/kT = 4.584 + 1.881 = 6.465 k for the cell, against ln 924 = 6.829 k for a random arrangement.

For F1 against temperature: the mean energy and the free energy of the arrangements (meV/atom above the lowest state, without vibrations), their entropy and heat capacity (k per atom), the lowest ordering's share, and the Warren–Cowley parameters of nearest shared sites (Yb-U), which are negative where unlike neighbours are commoner than by chance. Where the atoms' sizes differ much, that shell can miss the longer bonds, and since the parameters are normalised by the overall composition they can then pass their usual bounds. An ordering's symmetry copies count as arrangements here. A random arrangement's entropy is 0.114 k per atom.
100 K: E 0.0, F -0.3, S 0.031, C 0.004, lowest 99%, α 0.99
200 K: E +0.2, F -0.6, S 0.043, C 0.039, lowest 84%, α 0.89
300 K: E +0.6, F -1.0, S 0.064, C 0.061, lowest 56%, α 0.70
450 K: E +1.4, F -2.0, S 0.087, C 0.050, lowest 26%, α 0.46
600 K: E +1.9, F -3.2, S 0.099, C 0.032, lowest 14%, α 0.31
750 K: E +2.2, F -4.5, S 0.105, C 0.020, lowest 8.8%, α 0.22
900 K: E +2.4, F -5.9, S 0.108, C 0.014, lowest 6.1%, α 0.16
1050 K: E +2.6, F -7.3, S 0.110, C 0.010, lowest 4.6%, α 0.12
1200 K: E +2.7, F -8.7, S 0.111, C 0.007, lowest 3.7%, α 0.09
1500 K: E +2.8, F -11.6, S 0.112, C 0.004, lowest 2.7%, α 0.05
1800 K: E +2.9, F -14.5, S 0.113, C 0.003, lowest 2.2%, α 0.03

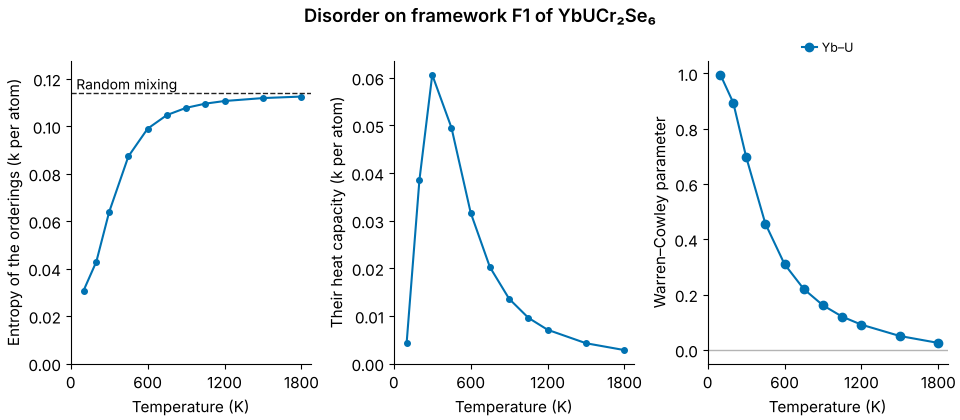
The orderings of framework F1 in equilibrium, without vibrations. Their entropy is 0.064 k per atom at 300 K and 0.108 at 900 K, against 0.114 for random mixing. A negative Warren–Cowley parameter means that unlike neighbours are commoner than by chance.

The lowest ordering of F1:
Pmc21; a 9.419, b 19.228, c 7.185, α 90.0, β 90.0, γ 90.0
Yb 2a 0.000 0.271 0.616
Yb 2b 0.500 0.436 0.885
Yb 2a 0.000 0.401 0.114
U 2b 0.500 0.106 0.875
U 2a 0.000 0.064 0.126
U 2b 0.500 0.231 0.375
Cr 4c 0.250 0.083 0.501
Cr 4c 0.751 0.249 0.000
Cr 4c 0.250 0.416 0.503
Se 4c 0.193 0.029 0.823
Se 4c 0.809 0.305 0.319
Se 4c 0.308 0.195 0.676
Se 4c 0.306 0.137 0.180
Se 2a 0.000 0.132 0.470
Se 2b 0.500 0.034 0.535
Se 2a 0.000 0.200 0.958
Se 2b 0.500 0.297 0.028
Se 4c 0.189 0.360 0.822
Se 4c 0.312 0.527 0.682
Se 2a 0.000 0.464 0.463
Se 2b 0.500 0.367 0.541
Yb has 8 Se at 2.78–3.30 Å; U has 8 Se at 2.80–3.27 Å; Cr has 6 Se at 2.54–2.61 Å.
Volume 21.69 Å³/atom. Energy 0.0 meV/atom.

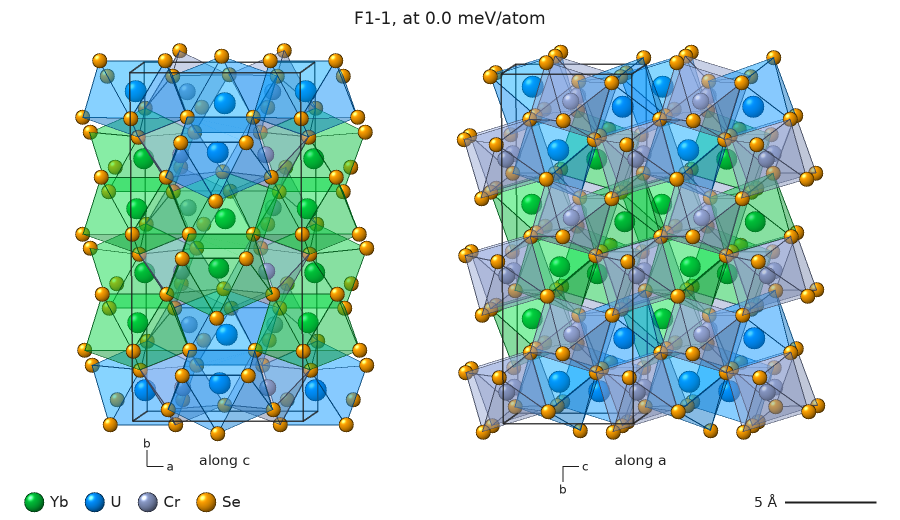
F1-1, at 0.0 meV/atom, seen along c (left) and along a (right), with its conventional cell outlined. Polyhedra are drawn round Yb, U and Cr.

The special quasirandom structure of F1, relaxed:
P1; a 7.205, b 9.421, c 19.223, α 90.0, β 89.9, γ 90.0
Yb 0.879 0.000 0.734
Yb 0.620 0.499 0.563
Yb 0.117 0.500 0.100
Yb 0.617 0.500 0.228
Yb 0.383 0.001 0.932
Yb 0.616 0.500 0.900
U 0.375 0.999 0.271
U 0.125 0.500 0.436
U 0.873 0.999 0.398
U 0.380 0.001 0.609
U 0.880 0.000 0.061
U 0.120 0.501 0.769
Cr 0.505 0.749 0.084
Cr 0.002 0.250 0.251
Cr 0.003 0.749 0.251
Cr 0.505 0.251 0.084
Cr 0.495 0.750 0.748
Cr 0.000 0.252 0.916
Cr 0.000 0.750 0.916
Cr 0.495 0.251 0.748
Cr 0.500 0.749 0.415
Cr 0.004 0.251 0.581
Cr 0.004 0.749 0.581
Cr 0.500 0.249 0.416
Se 0.186 0.812 0.026
Se 0.678 0.190 0.305
Se 0.678 0.809 0.305
Se 0.322 0.690 0.194
Se 0.322 0.309 0.195
Se 0.826 0.692 0.138
Se 0.826 0.308 0.138
Se 0.186 0.189 0.026
Se 0.538 0.000 0.133
Se 0.464 0.500 0.036
Se 0.034 0.000 0.202
Se 0.958 0.499 0.299
Se 0.171 0.805 0.696
Se 0.677 0.192 0.971
Se 0.676 0.809 0.971
Se 0.322 0.691 0.861
Se 0.322 0.310 0.861
Se 0.814 0.689 0.806
Se 0.813 0.313 0.806
Se 0.171 0.195 0.696
Se 0.529 0.000 0.795
Se 0.465 0.500 0.699
Se 0.035 0.001 0.869
Se 0.964 0.501 0.964
Se 0.177 0.806 0.363
Se 0.685 0.189 0.640
Se 0.685 0.812 0.639
Se 0.328 0.692 0.529
Se 0.328 0.306 0.529
Se 0.819 0.691 0.471
Se 0.819 0.308 0.471
Se 0.177 0.193 0.363
Se 0.529 0.999 0.466
Se 0.468 0.499 0.366
Se 0.043 0.000 0.534
Se 0.963 0.500 0.629
Yb has 8 Se at 2.77–3.33 Å; U has 8 Se at 2.80–3.32 Å; Cr has 6 Se at 2.53–2.62 Å.
Volume 21.75 Å³/atom. Energy +4.1 meV/atom.

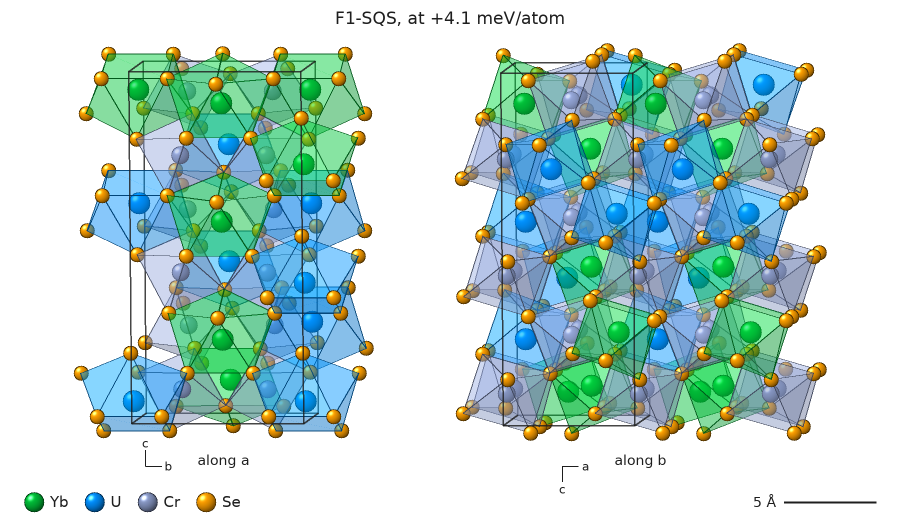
F1-SQS, at +4.1 meV/atom, seen along a (left) and along b (right), with its conventional cell outlined. Polyhedra are drawn round Yb, U and Cr.

## Framework F2

Framework F2 was taken from state S88. In its cell of 40 atoms, Yb and U share sites, which gives 70 arrangements. With the shared sites taken as alike it has space group Cmcm, and 32 symmetry operations map the cell on itself. Symmetry leaves 10 distinct ones, and all were relaxed.

At 300 K, kT = 0.02585 eV. For F2, the 10 largest terms g exp(−ΔE/kT), with ΔE in eV for the cell of 40 atoms above its lowest ordering, and g the number of arrangements that an ordering stands for:
2 × exp(−0.0000/0.02585) = 2
2 × exp(−0.0692/0.02585) = 0.1374
16 × exp(−0.1366/0.02585) = 0.08129
16 × exp(−0.1449/0.02585) = 0.05883
2 × exp(−0.1100/0.02585) = 0.02834
8 × exp(−0.1572/0.02585) = 0.01829
8 × exp(−0.1742/0.02585) = 0.009462
4 × exp(−0.2064/0.02585) = 0.001366
8 × exp(−0.2259/0.02585) = 0.001284
4 × exp(−0.2438/0.02585) = 0.0003209
Z = 2.337, so F = −kT ln Z = -0.0219 eV for the cell, or -0.55 meV/atom. The mean ΔE is 0.0160 eV, so S = ln Z + ⟨ΔE⟩/kT = 0.849 + 0.620 = 1.468 k for the cell, against ln 70 = 4.248 k for a random arrangement.

At 900 K, kT = 0.07756 eV. For F2, the 10 largest terms g exp(−ΔE/kT), with ΔE in eV for the cell of 40 atoms above its lowest ordering, and g the number of arrangements that an ordering stands for:
16 × exp(−0.1366/0.07756) = 2.751
16 × exp(−0.1449/0.07756) = 2.469
2 × exp(−0.0000/0.07756) = 2
8 × exp(−0.1572/0.07756) = 1.054
8 × exp(−0.1742/0.07756) = 0.846
2 × exp(−0.0692/0.07756) = 0.819
2 × exp(−0.1100/0.07756) = 0.484
8 × exp(−0.2259/0.07756) = 0.4347
4 × exp(−0.2064/0.07756) = 0.2796
4 × exp(−0.2438/0.07756) = 0.1725
Z = 11.31, so F = −kT ln Z = -0.1881 eV for the cell, or -4.70 meV/atom. The mean ΔE is 0.1198 eV, so S = ln Z + ⟨ΔE⟩/kT = 2.426 + 1.544 = 3.970 k for the cell, against ln 70 = 4.248 k for a random arrangement.

For F2 against temperature: the mean energy and the free energy of the arrangements (meV/atom above the lowest state, without vibrations), their entropy and heat capacity (k per atom), the lowest ordering's share, and the Warren–Cowley parameters of nearest shared sites (Yb-U), which are negative where unlike neighbours are commoner than by chance. Where the atoms' sizes differ much, that shell can miss the longer bonds, and since the parameters are normalised by the overall composition they can then pass their usual bounds. An ordering's symmetry copies count as arrangements here. A random arrangement's entropy is 0.106 k per atom.
100 K: E +8.2, F +8.1, S 0.017, C 0.001, lowest 100%, α 1.00
200 K: E +8.3, F +7.9, S 0.021, C 0.017, lowest 98%, α 0.99
300 K: E +8.6, F +7.7, S 0.037, C 0.065, lowest 86%, α 0.93
450 K: E +9.7, F +7.0, S 0.069, C 0.078, lowest 56%, α 0.67
600 K: E +10.5, F +6.0, S 0.087, C 0.048, lowest 35%, α 0.44
750 K: E +10.9, F +4.8, S 0.095, C 0.028, lowest 24%, α 0.30
900 K: E +11.2, F +3.5, S 0.099, C 0.017, lowest 18%, α 0.21
1050 K: E +11.4, F +2.2, S 0.101, C 0.011, lowest 14%, α 0.15
1200 K: E +11.5, F +0.9, S 0.103, C 0.008, lowest 12%, α 0.11
1500 K: E +11.7, F -1.8, S 0.104, C 0.005, lowest 9.1%, α 0.06
1800 K: E +11.8, F -4.5, S 0.105, C 0.003, lowest 7.6%, α 0.02

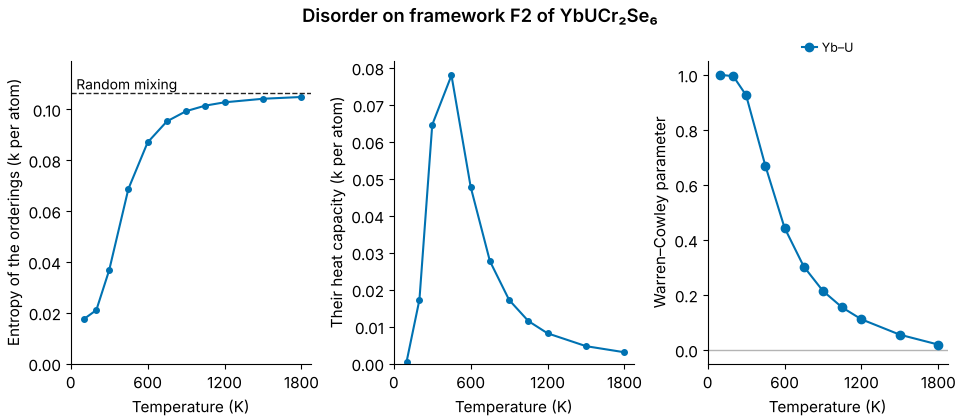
The orderings of framework F2 in equilibrium, without vibrations. Their entropy is 0.037 k per atom at 300 K and 0.099 at 900 K, against 0.106 for random mixing. A negative Warren–Cowley parameter means that unlike neighbours are commoner than by chance.

The lowest ordering of F2:
Pmma; a 9.315, b 3.821, c 12.090, α 90.0, β 90.0, γ 90.0
Yb 2f 0.250 0.500 0.248
U 2e 0.250 0.000 0.741
Cr 2c 0.000 0.000 0.500
Cr 2b 0.500 0.500 0.000
Se 2e 0.750 0.000 0.581
Se 4j 0.452 0.500 0.641
Se 4i 0.549 0.000 0.859
Se 2f 0.750 0.500 0.080
Yb has 8 Se at 2.81–3.08 Å; U has 8 Se at 2.88–3.14 Å; Cr has 6 Se at 2.52–2.60 Å.
Volume 21.52 Å³/atom. Energy +8.2 meV/atom.

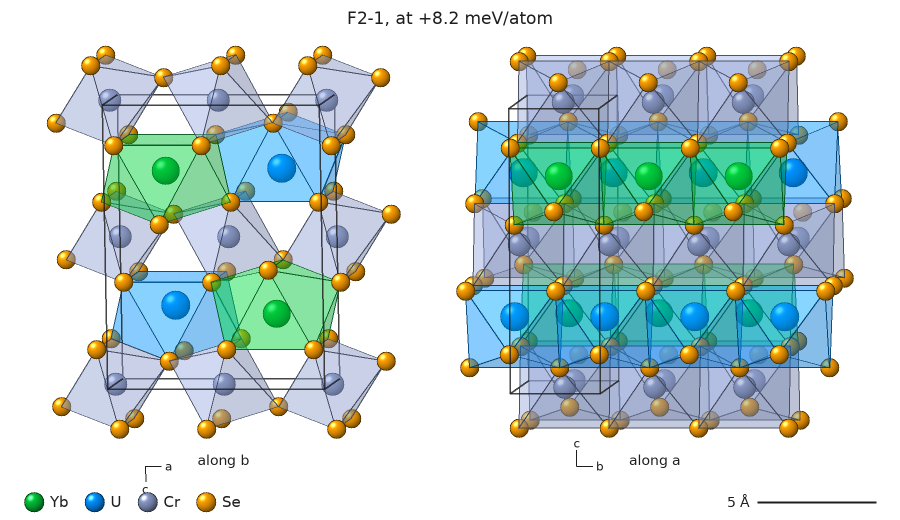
F2-1, at +8.2 meV/atom, seen along b (left) and along a (right), with its conventional cell outlined. Polyhedra are drawn round Yb, U and Cr.

The special quasirandom structure of F2, relaxed:
Pmm2; a 7.657, b 9.289, c 12.126, α 90.0, β 90.0, γ 90.0
Yb 2e 0.749 0.000 0.249
Yb 1a 0.000 0.000 0.748
Yb 1d 0.500 0.500 0.251
U 2f 0.750 0.500 0.757
U 1b 0.000 0.500 0.256
U 1c 0.500 0.000 0.743
Cr 2g 0.000 0.751 0.498
Cr 4i 0.750 0.248 0.003
Cr 2h 0.500 0.750 0.499
Se 1a 0.000 0.000 0.418
Se 1b 0.000 0.500 0.579
Se 4i 0.748 0.300 0.359
Se 2g 0.000 0.199 0.142
Se 2g 0.000 0.703 0.860
Se 4i 0.752 0.800 0.640
Se 2e 0.751 0.000 0.920
Se 2f 0.749 0.500 0.080
Se 1c 0.500 0.000 0.420
Se 1d 0.500 0.500 0.580
Se 2h 0.500 0.201 0.143
Se 2h 0.500 0.701 0.861
Yb has 8 Se at 2.80–3.08 Å; U has 8 Se at 2.87–3.13 Å; Cr has 6 Se at 2.51–2.62 Å.
Volume 21.56 Å³/atom. Energy +12.6 meV/atom.

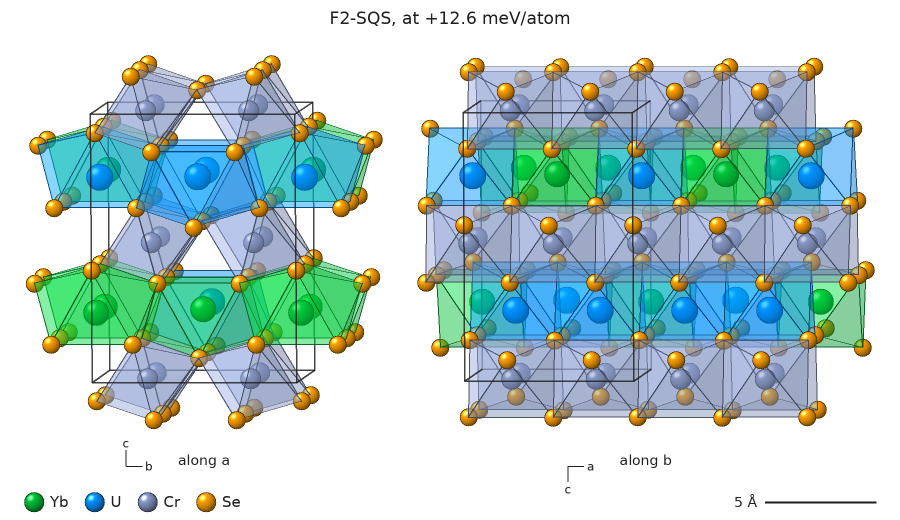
F2-SQS, at +12.6 meV/atom, seen along a (left) and along b (right), with its conventional cell outlined. Polyhedra are drawn round Yb, U and Cr.

## Framework F3

Framework F3 was taken from state S89. In its cell of 40 atoms, Yb and U share sites, which gives 70 arrangements. With the shared sites taken as alike it has space group P21/m, and 8 symmetry operations map the cell on itself. Symmetry leaves 15 distinct ones, and all were relaxed.

At 300 K, kT = 0.02585 eV. For F3, the 10 largest terms g exp(−ΔE/kT), with ΔE in eV for the cell of 40 atoms above its lowest ordering, and g the number of arrangements that an ordering stands for:
1 × exp(−0.0000/0.02585) = 1
4 × exp(−0.1850/0.02585) = 0.003125
8 × exp(−0.2067/0.02585) = 0.002694
4 × exp(−0.2295/0.02585) = 0.0005584
2 × exp(−0.2597/0.02585) = 8.668e-05
2 × exp(−0.2639/0.02585) = 7.368e-05
8 × exp(−0.3372/0.02585) = 1.734e-05
8 × exp(−0.3606/0.02585) = 7.003e-06
4 × exp(−0.3925/0.02585) = 1.02e-06
8 × exp(−0.4374/0.02585) = 3.59e-07
The other 5 orderings add 9.937e-08.
Z = 1.007, so F = −kT ln Z = -0.0002 eV for the cell, or 0.00 meV/atom. The mean ΔE is 0.0013 eV, so S = ln Z + ⟨ΔE⟩/kT = 0.007 + 0.050 = 0.057 k for the cell, against ln 70 = 4.248 k for a random arrangement.

At 900 K, kT = 0.07756 eV. For F3, the 10 largest terms g exp(−ΔE/kT), with ΔE in eV for the cell of 40 atoms above its lowest ordering, and g the number of arrangements that an ordering stands for:
1 × exp(−0.0000/0.07756) = 1
8 × exp(−0.2067/0.07756) = 0.5566
4 × exp(−0.1850/0.07756) = 0.3684
4 × exp(−0.2295/0.07756) = 0.2075
8 × exp(−0.3372/0.07756) = 0.1035
8 × exp(−0.3606/0.07756) = 0.07653
2 × exp(−0.2597/0.07756) = 0.07025
2 × exp(−0.2639/0.07756) = 0.06655
8 × exp(−0.4374/0.07756) = 0.02843
4 × exp(−0.3925/0.07756) = 0.02537
The other 5 orderings add 0.03359.
Z = 2.537, so F = −kT ln Z = -0.0722 eV for the cell, or -1.80 meV/atom. The mean ΔE is 0.1452 eV, so S = ln Z + ⟨ΔE⟩/kT = 0.931 + 1.872 = 2.802 k for the cell, against ln 70 = 4.248 k for a random arrangement.

For F3 against temperature: the mean energy and the free energy of the arrangements (meV/atom above the lowest state, without vibrations), their entropy and heat capacity (k per atom), the lowest ordering's share, and the Warren–Cowley parameters of nearest shared sites (Yb-U), which are negative where unlike neighbours are commoner than by chance. Where the atoms' sizes differ much, that shell can miss the longer bonds, and since the parameters are normalised by the overall composition they can then pass their usual bounds. An ordering's symmetry copies count as arrangements here. A random arrangement's entropy is 0.106 k per atom.
100 K: E +8.8, F +8.8, S 0.000, C 0.000, lowest 100%, α 0.50
200 K: E +8.8, F +8.8, S 0.000, C 0.000, lowest 100%, α 0.50
300 K: E +8.8, F +8.8, S 0.001, C 0.010, lowest 99%, α 0.50
450 K: E +9.2, F +8.7, S 0.013, C 0.056, lowest 92%, α 0.46
600 K: E +10.2, F +8.4, S 0.035, C 0.091, lowest 74%, α 0.36
750 K: E +11.4, F +7.8, S 0.056, C 0.087, lowest 54%, α 0.26
900 K: E +12.4, F +7.0, S 0.070, C 0.070, lowest 39%, α 0.17
1050 K: E +13.2, F +6.0, S 0.080, C 0.054, lowest 29%, α 0.11
1200 K: E +13.8, F +4.9, S 0.086, C 0.042, lowest 23%, α 0.07
1500 K: E +14.7, F +2.6, S 0.093, C 0.026, lowest 15%, α 0.01
1800 K: E +15.2, F +0.1, S 0.097, C 0.018, lowest 11%, α -0.02

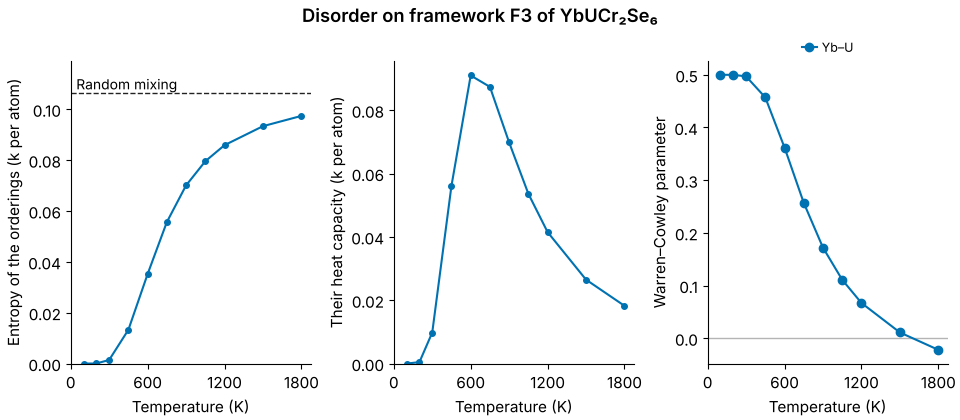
The orderings of framework F3 in equilibrium, without vibrations. Their entropy is 0.001 k per atom at 300 K and 0.070 at 900 K, against 0.106 for random mixing. A negative Warren–Cowley parameter means that unlike neighbours are commoner than by chance.

The lowest ordering of F3:
P21/m; a 10.861, b 3.873, c 11.152, α 90.0, β 108.4, γ 90.0
Yb 2e 0.822 0.750 0.492
U 2e 0.438 0.750 0.289
Cr 2e 0.056 0.750 0.153
Cr 2e 0.341 0.750 0.924
Se 2e 0.013 0.750 0.368
Se 2e 0.688 0.750 0.228
Se 2e 0.103 0.750 0.941
Se 2e 0.575 0.750 0.915
Se 2e 0.776 0.750 0.738
Se 2e 0.385 0.750 0.541
Yb has 7 Se at 2.76–2.95 Å; U has 8 Se at 2.95–3.04 Å; Cr has 6 Se at 2.53–2.68 Å.
Volume 22.26 Å³/atom. Energy +8.8 meV/atom.

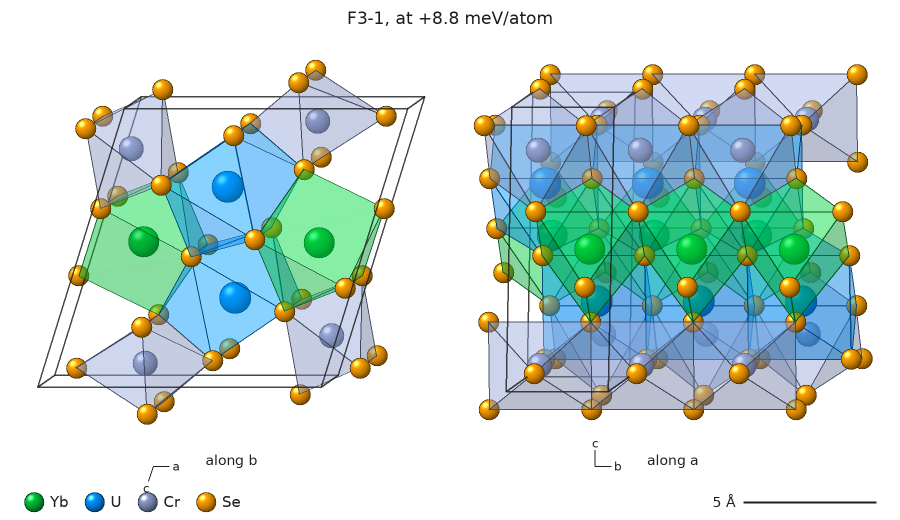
F3-1, at +8.8 meV/atom, seen along b (left) and along a (right), with its conventional cell outlined. Polyhedra are drawn round Yb, U and Cr.

The special quasirandom structure of F3, relaxed:
P1; a 7.764, b 10.830, c 11.182, α 71.4, β 90.0, γ 90.0
Yb 0.625 0.681 0.991
Yb 0.625 0.056 0.793
Yb 0.126 0.681 0.991
Yb 0.376 0.938 0.210
U 0.875 0.317 0.009
U 0.875 0.935 0.214
U 0.375 0.318 0.008
U 0.125 0.064 0.789
Cr 0.625 0.444 0.650
Cr 0.875 0.557 0.346
Cr 0.624 0.159 0.427
Cr 0.875 0.841 0.575
Cr 0.125 0.443 0.651
Cr 0.375 0.557 0.346
Cr 0.125 0.159 0.427
Cr 0.376 0.840 0.576
Se 0.625 0.490 0.863
Se 0.876 0.513 0.131
Se 0.625 0.812 0.728
Se 0.875 0.188 0.273
Se 0.625 0.397 0.439
Se 0.875 0.604 0.558
Se 0.623 0.926 0.414
Se 0.873 0.074 0.587
Se 0.624 0.725 0.237
Se 0.872 0.274 0.760
Se 0.623 0.108 0.042
Se 0.874 0.886 0.958
Se 0.124 0.490 0.863
Se 0.375 0.512 0.131
Se 0.126 0.812 0.728
Se 0.375 0.187 0.273
Se 0.125 0.397 0.440
Se 0.375 0.603 0.558
Se 0.127 0.926 0.414
Se 0.377 0.073 0.588
Se 0.127 0.726 0.236
Se 0.378 0.274 0.760
Se 0.127 0.109 0.045
Se 0.376 0.887 0.961
Yb has 7 or 8 Se at 2.78–3.02 Å; U has 7 or 8 Se at 2.82–3.07 Å; Cr has 6 Se at 2.53–2.70 Å.
Volume 22.28 Å³/atom. Energy +17.8 meV/atom.

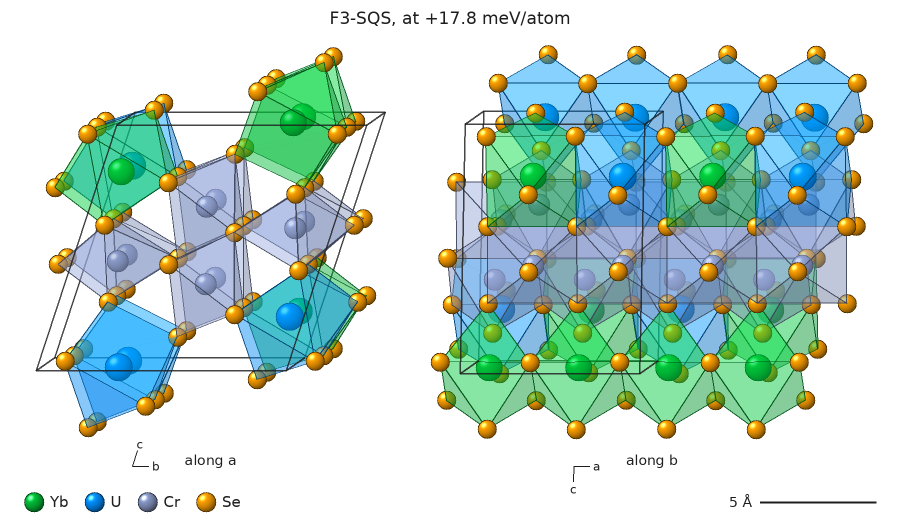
F3-SQS, at +17.8 meV/atom, seen along a (left) and along b (right), with its conventional cell outlined. Polyhedra are drawn round Yb, U and Cr.

## Framework F4

Framework F4 was taken from state S634. In its cell of 60 atoms, Yb and U share sites, which gives 924 arrangements. With the shared sites taken as alike it has space group P1, and 1 symmetry operations map the cell on itself. 347 distinct ones were relaxed. A lattice cluster expansion proposed most of them, by importance sampling, but every energy is the potential's own.

At 300 K, kT = 0.02585 eV. For F4, the 10 largest terms g exp(−ΔE/kT), with ΔE in eV for the cell of 60 atoms above its lowest ordering, and g the number of arrangements that an ordering stands for:
1 × exp(−0.0000/0.02585) = 1
1 × exp(−0.0237/0.02585) = 0.3998
1 × exp(−0.0412/0.02585) = 0.2035
1 × exp(−0.0517/0.02585) = 0.1356
1 × exp(−0.0592/0.02585) = 0.1012
1 × exp(−0.0598/0.02585) = 0.09887
1 × exp(−0.0600/0.02585) = 0.09818
1 × exp(−0.0616/0.02585) = 0.09222
1 × exp(−0.0640/0.02585) = 0.08404
1 × exp(−0.0644/0.02585) = 0.08288
The other 337 orderings add 0.4079.
Z = 2.704, so F = −kT ln Z = -0.0257 eV for the cell, or -0.43 meV/atom. The mean ΔE is 0.0387 eV, so S = ln Z + ⟨ΔE⟩/kT = 0.995 + 1.496 = 2.491 k for the cell, against ln 924 = 6.829 k for a random arrangement.

At 900 K, kT = 0.07756 eV. For F4, the 10 largest terms g exp(−ΔE/kT), with ΔE in eV for the cell of 60 atoms above its lowest ordering, and g the number of arrangements that an ordering stands for:
11.88 × exp(−0.1798/0.07756) = 1.17
1 × exp(−0.0000/0.07756) = 1
1 × exp(−0.0237/0.07756) = 0.7367
3.887 × exp(−0.1374/0.07756) = 0.661
1 × exp(−0.0412/0.07756) = 0.5882
5.925 × exp(−0.1793/0.07756) = 0.5871
1 × exp(−0.0517/0.07756) = 0.5137
13.64 × exp(−0.2582/0.07756) = 0.4883
1 × exp(−0.0592/0.07756) = 0.466
1 × exp(−0.0598/0.07756) = 0.4624
The other 337 orderings add 17.21.
Z = 23.88, so F = −kT ln Z = -0.2461 eV for the cell, or -4.10 meV/atom. The mean ΔE is 0.1742 eV, so S = ln Z + ⟨ΔE⟩/kT = 3.173 + 2.246 = 5.419 k for the cell, against ln 924 = 6.829 k for a random arrangement.

For F4 against temperature: the mean energy and the free energy of the arrangements (meV/atom above the lowest state, without vibrations), their entropy and heat capacity (k per atom), the lowest ordering's share, and the Warren–Cowley parameters of nearest shared sites (Yb-U), which are negative where unlike neighbours are commoner than by chance. Where the atoms' sizes differ much, that shell can miss the longer bonds, and since the parameters are normalised by the overall composition they can then pass their usual bounds. An ordering's symmetry copies count as arrangements here. A random arrangement's entropy is 0.114 k per atom.
100 K: E +64.8, F +64.8, S 0.005, C 0.015, lowest 93%, α -0.17
200 K: E +65.1, F +64.6, S 0.025, C 0.039, lowest 62%, α -0.08
300 K: E +65.4, F +64.4, S 0.042, C 0.043, lowest 37%, α -0.04; 2.3% rests on samples worth 6 independent ones
450 K: E +66.0, F +63.7, S 0.060, C 0.047, lowest 18%, α -0.02; 11% rests on samples worth 10 independent ones
600 K: E +66.6, F +62.8, S 0.074, C 0.046, lowest 10%, α -0.03; 23% rests on samples worth 15 independent ones
750 K: E +67.2, F +61.8, S 0.083, C 0.041, lowest 6.3%, α -0.04; 33% rests on samples worth 21 independent ones
900 K: E +67.7, F +60.7, S 0.090, C 0.035, lowest 4.2%, α -0.05; 41% rests on samples worth 28 independent ones
1050 K: E +68.1, F +59.5, S 0.095, C 0.030, lowest 3.0%, α -0.06; 47% rests on samples worth 35 independent ones
1200 K: E +68.5, F +58.2, S 0.099, C 0.026, lowest 2.2%, α -0.06; 51% rests on samples worth 41 independent ones
1500 K: E +69.1, F +55.6, S 0.104, C 0.019, lowest 1.4%, α -0.07; 58% rests on samples worth 53 independent ones
1800 K: E +69.5, F +52.9, S 0.107, C 0.015, lowest 1.0%, α -0.08; 62% rests on samples worth 63 independent ones

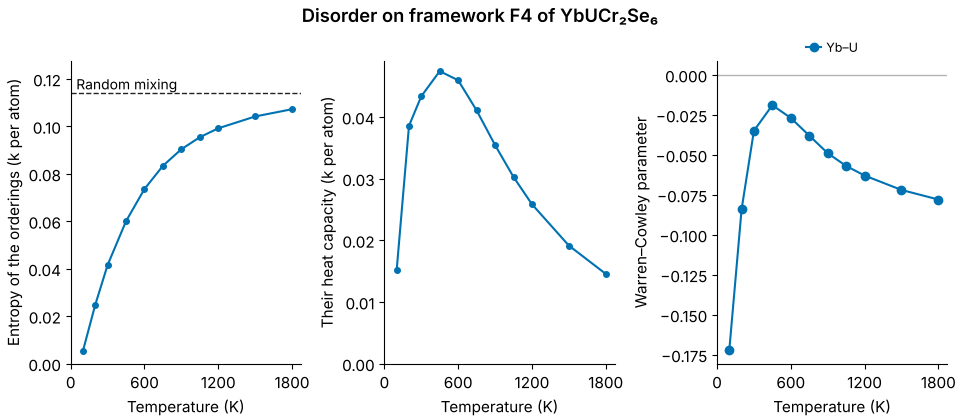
The orderings of framework F4 in equilibrium, without vibrations. Their entropy is 0.042 k per atom at 300 K and 0.090 at 900 K, against 0.114 for random mixing. A negative Warren–Cowley parameter means that unlike neighbours are commoner than by chance.

The lowest ordering of F4:
P1; a 9.517, b 9.537, c 15.129, α 96.4, β 92.0, γ 90.2
Yb 0.967 0.488 0.081
Yb 0.027 0.419 0.351
Yb 0.929 0.958 0.740
Yb 0.511 0.082 0.980
Yb 0.490 0.538 0.970
Yb 0.098 0.456 0.685
U 0.993 0.914 0.027
U 0.490 0.017 0.256
U 0.016 0.977 0.399
U 0.515 0.543 0.612
U 0.525 0.063 0.614
U 0.521 0.608 0.326
Cr 0.767 0.237 0.484
Cr 0.748 0.260 0.169
Cr 0.252 0.251 0.163
Cr 0.750 0.765 0.173
Cr 0.220 0.727 0.848
Cr 0.226 0.230 0.855
Cr 0.779 0.743 0.526
Cr 0.279 0.231 0.475
Cr 0.241 0.756 0.169
Cr 0.260 0.740 0.497
Cr 0.720 0.742 0.850
Cr 0.723 0.255 0.832
Se 0.804 0.519 0.232
Se 0.966 0.681 0.787
Se 0.835 0.003 0.556
Se 0.302 0.827 0.332
Se 0.496 0.683 0.147
Se 0.340 0.305 0.633
Se 0.700 0.332 0.008
Se 0.025 0.311 0.516
Se 0.710 0.850 0.331
Se 0.694 0.003 0.117
Se 0.523 0.141 0.439
Se 0.477 0.139 0.803
Se 0.151 0.982 0.873
Se 0.669 0.803 0.692
Se 0.705 0.306 0.640
Se 0.704 0.493 0.462
Se 0.222 0.000 0.547
Se 0.008 0.693 0.448
Se 0.264 0.698 0.662
Se 0.297 0.992 0.104
Se 0.000 0.852 0.207
Se 0.320 0.307 0.012
Se 0.518 0.787 0.501
Se 0.289 0.474 0.827
Se 0.633 0.499 0.808
Se 0.982 0.254 0.782
Se 0.189 0.507 0.213
Se 0.169 0.663 0.010
Se 0.472 0.800 0.905
Se 0.324 0.485 0.441
Se 0.782 0.005 0.895
Se 0.836 0.187 0.322
Se 0.503 0.309 0.229
Se 0.202 0.165 0.314
Se 0.998 0.208 0.104
Se 0.791 0.681 0.008
Yb has 6 to 8 Se at 2.75–3.33 Å; U has 8 or 9 Se at 2.83–3.47 Å; Cr has 5 or 6 Se at 2.46–3.00 Å.
Volume 22.73 Å³/atom. Energy +64.8 meV/atom.

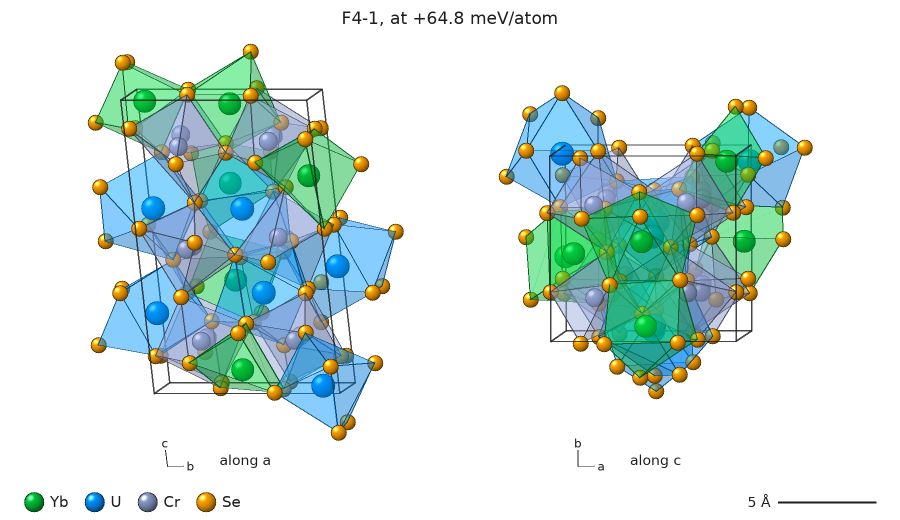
F4-1, at +64.8 meV/atom, seen along a (left) and along c (right), with its conventional cell outlined. Polyhedra are drawn round Yb, U and Cr.

The special quasirandom structure of F4, relaxed:
P1; a 9.356, b 9.496, c 15.529, α 97.9, β 92.8, γ 90.2
Yb 0.993 0.907 0.030
Yb 0.019 0.423 0.349
Yb 0.026 0.976 0.386
Yb 0.538 0.548 0.587
Yb 0.071 0.444 0.684
Yb 0.506 0.600 0.320
U 0.989 0.479 0.085
U 0.499 0.029 0.262
U 0.955 0.913 0.737
U 0.494 0.084 0.982
U 0.542 0.096 0.617
U 0.480 0.532 0.965
Cr 0.775 0.251 0.481
Cr 0.749 0.249 0.171
Cr 0.253 0.247 0.168
Cr 0.749 0.753 0.172
Cr 0.218 0.720 0.843
Cr 0.223 0.221 0.855
Cr 0.767 0.765 0.482
Cr 0.283 0.250 0.477
Cr 0.248 0.752 0.171
Cr 0.253 0.760 0.502
Cr 0.719 0.731 0.855
Cr 0.732 0.237 0.852
Se 0.810 0.509 0.226
Se 0.960 0.651 0.810
Se 0.837 0.012 0.553
Se 0.312 0.835 0.331
Se 0.496 0.660 0.146
Se 0.352 0.342 0.632
Se 0.693 0.323 0.017
Se 0.030 0.334 0.511
Se 0.702 0.838 0.329
Se 0.685 0.992 0.116
Se 0.526 0.154 0.443
Se 0.478 0.132 0.804
Se 0.163 0.978 0.890
Se 0.675 0.789 0.702
Se 0.736 0.348 0.633
Se 0.708 0.501 0.441
Se 0.220 0.024 0.546
Se 0.011 0.705 0.434
Se 0.189 0.723 0.663
Se 0.302 0.989 0.111
Se 0.001 0.843 0.203
Se 0.290 0.313 0.016
Se 0.513 0.813 0.522
Se 0.281 0.464 0.822
Se 0.644 0.476 0.819
Se 0.978 0.226 0.779
Se 0.200 0.507 0.223
Se 0.179 0.665 0.011
Se 0.471 0.795 0.901
Se 0.324 0.504 0.442
Se 0.791 0.991 0.901
Se 0.829 0.175 0.321
Se 0.506 0.312 0.228
Se 0.206 0.173 0.317
Se 0.996 0.193 0.110
Se 0.792 0.670 0.011
Yb has 6 to 8 Se at 2.75–3.33 Å (uncounted ones from 3.35); U has 6 to 8 Se at 2.79–3.27 Å; Cr has 5 or 6 Se at 2.47–2.93 Å.
Volume 22.75 Å³/atom. Energy +71.4 meV/atom.

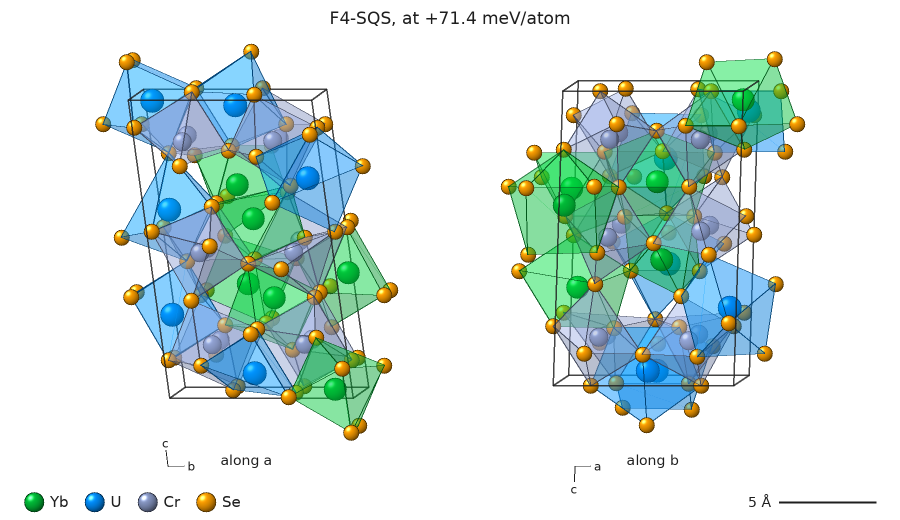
F4-SQS, at +71.4 meV/atom, seen along a (left) and along b (right), with its conventional cell outlined. Polyhedra are drawn round Yb, U and Cr.

## Competing phases

73 phases of these elements were relaxed in the same potential. They are known or predicted structures, some with an element swapped. The lowest mixture of them with the composition YbUCr2Se6, by shares of the atoms, with formation energies in eV per atom:
0.3958 of Cr2Se3 (R-3), -0.5189
0.2500 of Yb2Se3 (Fddd), -1.8509
0.0292 of Cr (Im-3m), 0.0000
The mixture's formation energy is -1.0272 and that of the lowest state of YbUCr2Se6 is -0.9861 eV per atom, so the crystal lies 41.2 meV/atom above the mixture at 0 K, without zero-point energy. A competing phase that the list lacks would raise that height.

Other phases, with the space group that each started in, its formation energy in eV per atom and its height in meV per atom above that mixture's plane:
Cr2Se3 (P-31c) -0.518, +1
Cr (Im-3m) 0.001, +1
Cr2Se3 (P-1) -0.516, +2
Cr3Se4 (C2/m) -0.488, +6
Cr5Se8 (C2/m) -0.517, +15
Cr5Se8 (P-1) -0.506, +26
UCrSe3 (Pnma) -0.840, +29
Cr5Se8 (P-3m1) -0.499, +33
U2CrSe6 (P21/c) -0.931, +35
UCrSe3 (Cmcm) -0.823, +46
Yb3CrSe6 (Pnnm) -1.469, +49
Cr5Se6 (P-31c) -0.422, +50
UCrSe4 (P2/m) -0.816, +53
Cr3Se4 (P-3m1) -0.435, +59
Yb2Se3 (Pnma) -1.782, +69
Cr7Se8 (C2/m) -0.384, +77
YbCrSe3 (Pnma) -1.102, +83
Yb2Se3 (P21/m) -1.766, +85
CrSe2 (P-6m2) -0.490, +87
CrSe2 (P63/mmc) -0.490, +87
CrSe2 (P-3m1) -0.490, +87
Cr (Pm-3n) 0.092, +92
Yb2Se3 (I-42d) -1.747, +104
Yb3Se4 (C2/m) -1.816, +105
Yb2USe5 (Pnma) -1.478, +114
Yb3Se4 (C2/m) -1.772, +149
CrSe (P63/mmc) -0.272, +160
CrSe (Fm-3m) -0.263, +169
YbSe2 (P-4b2) -1.486, +201
YbSe2 (P4/nmm) -1.485, +202
YbSe2 (P4/nmm) -1.471, +216
Yb3Se4 (Pnma) -1.705, +216
Yb2USe4 (I-42d) -1.479, +217
Yb2U2Se9 (Pmma) -1.163, +218
Yb3Se4 (I-43d) -1.650, +271
Cr3Se8 (R-3) -0.318, +311
CrSe3 (P21/c) -0.330, +318
YbSe (Fm-3m) -1.611, +486
Se (P21/c) 0.000, +865
Se (P21/c) 0.002, +867
Se (P3121) 0.009, +874
Se (P3221) 0.010, +875
U (Cmcm) 0.000, +1754
U (Pnma) 0.058, +1812
U (P42/mnm) 0.141, +1895
U (P42nm) 0.142, +1896
Yb (P63/mmc) 0.000, +3330
Yb (Fm-3m) 0.046, +3376
Yb (Im-3m) 0.128, +3458

## The polymorphs against temperature

A polymorph is one ordered structure, or one framework with all its orderings, and states of nearly the same structure count as one. Its free energy is its static energy, with the free energy of its own orderings if it has any, plus harmonic vibrations, which for a framework are interpolated between those of up to three orderings. The symmetry copies of a framework's lowest ordering don't count as entropy in it, though some may remain where its symmetry wasn't found. Polymorphs don't mix: at each temperature the crystal takes the one of lowest free energy. The harmonic estimate flatters floppy frameworks, above all when hot, and knows nothing of melting. Orderings are worked out for only a few frameworks at most, so any other polymorph has no entropy of mixing, and its free energy is an upper bound.

The polymorphs in order of free energy at 300 K, with the space group (at a tolerance of its own, so it can differ from the other tables') and the volume in Å³/atom of the lowest state, and the energy in meV per atom above the products: static, and then the free energy at 100, 300, 600 and 900 K:
F1, Pmc21, 21.69: +41.2; +39.6, +36.8, +30.4, +24.2 (orderings of one framework)
S94, P1, 21.91: +51.8; +49.8, +47.0, +42.6, +38.8
F2, Pmma, 21.52: +49.4; +48.7, +48.0, +45.2, +42.2 (orderings of one framework)
F3, P21/m, 22.26: +50.0; +49.6, +49.9, +49.5, +48.0 (orderings of one framework)
S116, P1, 25.05: +56.6; +54.1, +50.8, +45.5, +40.7
S119, P1, 25.01: +56.9; +54.3, +50.9, +45.4, +40.5
S121, C2/c, 24.68: +57.8; +55.2, +51.9, +46.5, +41.8 (vibrations borrowed from the most alike state)
S133, P1, 24.70: +59.5; +56.8, +53.2, +47.4, +42.2
S129, P1, 24.77: +59.2; +56.5, +53.3, +47.9, +43.1 (vibrations borrowed from the most alike state)
S134, P1, 25.05: +59.5; +56.9, +53.7, +48.3, +43.5 (vibrations borrowed from the most alike state)
S168, P1, 25.11: +61.5; +58.3, +53.9, +46.8, +40.3
S181, P-1, 25.17: +61.9; +58.5, +53.9, +46.5, +39.7 (vibrations borrowed from the most alike state)
S123, P1, 21.98: +58.1; +56.5, +54.2, +50.4, +47.1 (vibrations borrowed from the most alike state)
S125, P1, 22.11: +58.7; +57.0, +54.8, +51.1, +48.2 (vibrations borrowed from the most alike state)
S207, P21, 25.21: +63.0; +59.7, +55.3, +48.2, +41.6 (vibrations borrowed from the most alike state)
S208, P1, 24.91: +63.0; +59.8, +55.4, +48.3, +41.8 (vibrations borrowed from the most alike state)
S245, C2/c, 24.93: +64.2; +60.9, +56.5, +49.4, +42.9
S289, P1, 24.82: +67.0; +63.7, +59.4, +52.3, +45.8 (vibrations borrowed from the most alike state)
S261, P3, 25.41: +65.5; +63.0, +59.7, +54.3, +49.6
S135, Cm, 22.48: +59.7; +60.2, +61.3, +62.9, +65.3
S298, Pmc21, 20.93: +67.6; +66.8, +66.4, +65.4, +65.2 (vibrations borrowed from the most alike state)
S707, P1, 22.79: +124.5; +122.8, +120.4, +116.6, +113.5 (vibrations borrowed from the most alike state)

Would YbUCr2Se6 split into other compounds? At each temperature in K, its lowest polymorph, that polymorph's free energy in meV per atom above the products', so that it splits where this is positive, and the reaction:

The products are the lowest mixture of the competing phases at each temperature, as ordered harmonic solids or ideal gases at 1 bar. There are no liquids, so a temperature at which a gas appears is rough. They form no solid solutions, which flatters a hot crystal. Nothing here says how fast it would split.

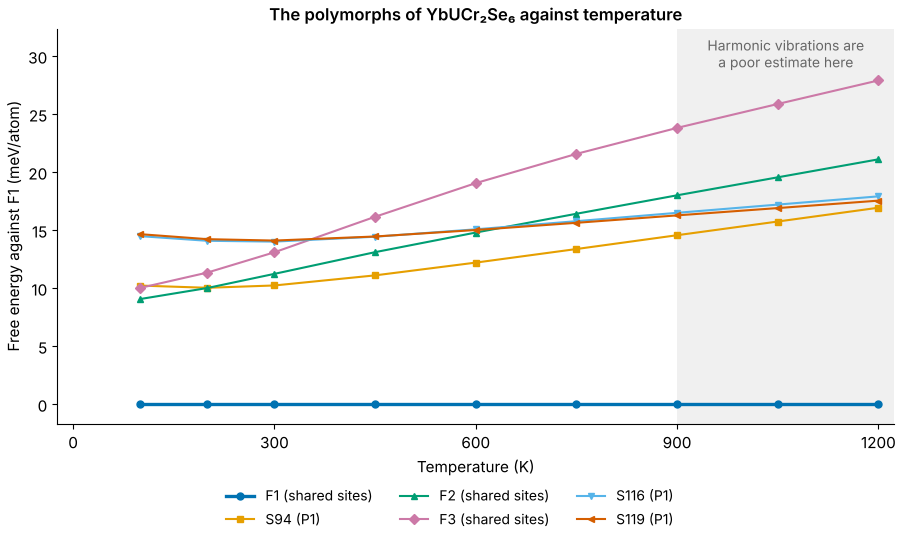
The free energies of the 6 polymorphs that come nearest to the lowest at some temperature up to 900 K, each with harmonic vibrations and any orderings of its own. The lowest is F1 from 100 to 900 K. The next is S94 at 300 K, 10.2 meV/atom higher, and S94 at 900 K, 14.6 meV/atom higher.

